# Inelastic neutron scattering: BaSrHgPbO4, polymorph S21

The nominal charges in BaSrHgPbO4 are Ba +2, Sr +2, Hg +2, Pb +2 and O -2.

The phonons here are calculated in the learned interatomic potential that was used for the structure search.

A neutron that creates a phonon loses that phonon's energy, so the scattering at each momentum transfer Q maps the spectrum. For one mode of angular frequency ω and eigenvector e, the strength is |Σ b·exp(−Q·U·Q/2)·(Q·e)/√m|²·(n + 1)·ħ/(2ω). Σ runs over the primitive cell's N atoms, b is the natural element's coherent scattering length in pymatgen's table, U the atom's mean square displacement, m its mass and n the mode's occupation. The dynamical matrix is taken at Q with the atoms' positions in its phases, so e already holds the phase factor through which the atoms interfere. S(Q, E) is the sum of the strengths in an energy bin, averaged over the directions of Q, and divided by N and by the bin's width. Modes under 0.1 THz are left out.

## Polymorph S21

The phonons are the learned potential's, from a supercell of 2240 atoms. In each of 40 shells of Q, 0.25 1/Å thick, 100 vectors were drawn at random. The table gives S(Q, E) in thousandths of fm² per meV and atom, averaged over ranges of Q in 1/Å. Empty rows are skipped. Below the optical modes the scattering comes from few of the vectors, and is the least sure. Warming fills the low modes, but its thermal factor also weakens every one-phonon line, so the warm spectrum can lie under the cold one at high energies.

| Energy (meV) | 20 K, Q 0 to 2 | 20 K, Q 2 to 4 | 20 K, Q 4 to 6 | 20 K, Q 6 to 8 | 20 K, Q 8 to 10 | 300 K, Q 2 to 10 |
| --- | --- | --- | --- | --- | --- | --- |
| 0.0 to 2.2 | 1.2 | 8.7 | 33.9 | 40.4 | 71.2 | 227.2 |
| 2.2 to 4.3 | 3.5 | 50.6 | 106.1 | 188.6 | 364.4 | 641.6 |
| 4.3 to 6.5 | 9.2 | 88.6 | 216.2 | 415.3 | 661.2 | 946.7 |
| 6.5 to 8.6 | 9.4 | 67.0 | 173.6 | 308.5 | 490.4 | 584.0 |
| 8.6 to 10.8 | 3.4 | 49.3 | 99.1 | 210.8 | 281.5 | 310.2 |
| 10.8 to 13.0 | 1.8 | 24.2 | 53.6 | 98.5 | 149.7 | 134.3 |
| 13.0 to 15.1 | 1.3 | 16.0 | 38.1 | 75.2 | 112.6 | 87.9 |
| 15.1 to 17.3 | 1.3 | 13.6 | 32.9 | 63.2 | 93.6 | 67.1 |
| 17.3 to 19.4 | 1.2 | 9.5 | 24.3 | 45.8 | 67.2 | 44.8 |
| 19.4 to 21.6 | 1.4 | 9.3 | 25.1 | 46.2 | 68.3 | 43.1 |
| 21.6 to 23.8 | 0.5 | 2.9 | 8.3 | 15.0 | 22.0 | 13.5 |
| 23.8 to 25.9 | 0.2 | 1.7 | 4.2 | 6.5 | 8.6 | 5.0 |
| 25.9 to 28.1 | 3.8 | 25.3 | 60.6 | 108.3 | 168.4 | 84.1 |
| 28.1 to 30.2 | 2.5 | 18.7 | 44.8 | 83.6 | 123.0 | 60.0 |
| 30.2 to 32.4 | 3.7 | 25.4 | 67.1 | 121.8 | 176.4 | 83.9 |
| 32.4 to 34.6 | 3.2 | 22.9 | 57.6 | 101.5 | 150.5 | 69.0 |
| 34.6 to 36.7 | 2.7 | 19.2 | 48.5 | 90.8 | 127.9 | 58.5 |
| 36.7 to 38.9 | 2.5 | 17.4 | 41.7 | 75.6 | 111.0 | 44.5 |
| 38.9 to 41.0 | 1.5 | 10.4 | 26.9 | 45.0 | 64.2 | 28.2 |
| 41.0 to 43.2 | 1.0 | 4.8 | 16.2 | 25.9 | 43.5 | 16.5 |
| 43.2 to 45.4 | 1.6 | 9.7 | 26.8 | 52.2 | 67.9 | 28.5 |
| 45.4 to 47.5 | 1.8 | 8.6 | 24.0 | 42.4 | 59.8 | 24.5 |
| 47.5 to 49.7 | 1.7 | 8.2 | 21.9 | 36.7 | 51.6 | 20.2 |
| 49.7 to 51.8 | 0.6 | 2.8 | 8.9 | 15.4 | 21.7 | 8.0 |
| 51.8 to 54.0 | 0.4 | 2.7 | 6.8 | 14.5 | 20.2 | 6.9 |
| 54.0 to 56.2 | 0.1 | 0.7 | 2.2 | 3.0 | 7.4 | 1.9 |
| 56.2 to 58.3 | 0.0 | 0.1 | 0.4 | 0.4 | 0.7 | 0.3 |
| 58.3 to 60.5 | 0.0 | 0.0 | 0.0 | 0.0 | 0.0 | 0.0 |
| 64.8 to 67.0 | 0.5 | 3.0 | 6.5 | 13.8 | 20.0 | 7.7 |
| 67.0 to 69.1 | 1.1 | 6.4 | 15.9 | 26.1 | 38.9 | 15.5 |
| 69.1 to 71.3 | 1.5 | 8.5 | 23.8 | 36.8 | 55.4 | 21.9 |
| 71.3 to 73.4 | 0.7 | 3.5 | 10.6 | 18.8 | 23.7 | 9.9 |
| 73.4 to 75.6 | 0.4 | 1.8 | 4.6 | 8.9 | 12.2 | 4.8 |
| 75.6 to 77.8 | 0.8 | 4.3 | 11.7 | 18.9 | 27.3 | 10.7 |
| 77.8 to 79.9 | 0.5 | 2.5 | 7.6 | 12.0 | 16.9 | 6.7 |
| 79.9 to 82.1 | 0.2 | 0.7 | 2.2 | 2.5 | 4.9 | 1.8 |
| 82.1 to 84.2 | 0.0 | 0.0 | 0.2 | 0.1 | 0.3 | 0.1 |

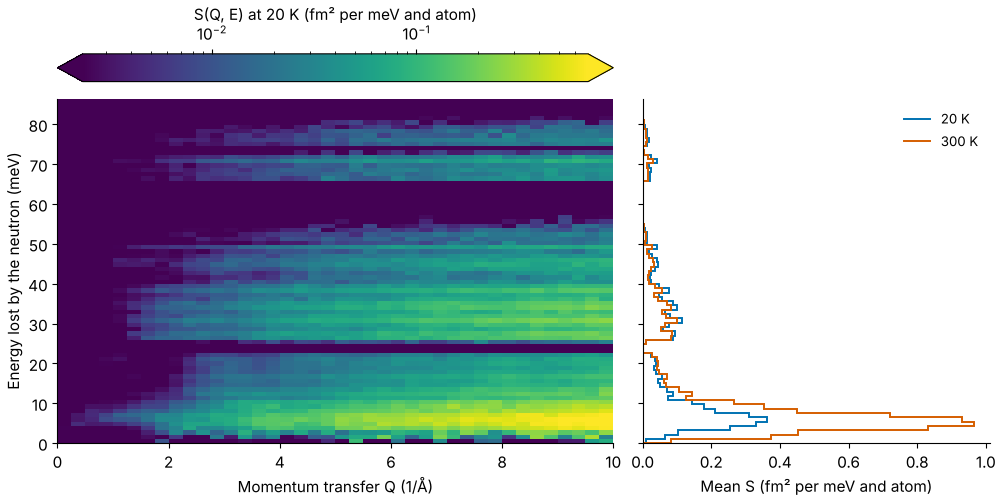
The coherent one-phonon scattering by a powder of S21 at 20 K (left, on a logarithmic scale), and its mean over Q from 2 to 10 1/Å at two temperatures (right). The speckle comes from sampling 100 vectors in each shell of Q.

These are the peaks of the mean spectrum at 20 K. A peak is a bin, 1.08 meV wide, that stands over three combined standard errors above the dip between it and any higher one. The search starts after the first bin that lies wholly above 0.1 THz, and at most the ten highest are listed.

| Energy (meV) | THz | S (fm² per meV and atom) | Standard error of S over ten batches of directions |
| --- | --- | --- | --- |
| 5.9 | 1.44 | 0.3613 | ±0.0055 |
| 12.4 | 3.00 | 0.0895 | ±0.0016 |
| 16.7 | 4.05 | 0.0556 | ±0.0015 |
| 27.5 | 6.66 | 0.0936 | ±0.0023 |
| 30.8 | 7.44 | 0.1150 | ±0.0014 |
| 34.0 | 8.23 | 0.1002 | ±0.0017 |
| 38.3 | 9.27 | 0.0762 | ±0.0023 |
| 44.8 | 10.84 | 0.0434 | ±0.0010 |
| 49.1 | 11.88 | 0.0412 | ±0.0016 |
| 70.7 | 17.10 | 0.0423 | ±0.0012 |

## Limits

The bars cover the sampling alone. Incoherent scattering, absorption, scattering by several phonons and the modes' widths are left out, as is which Q and E an instrument can reach. No separate long-range electric term is added to the phonons, so the splitting of longitudinal from transverse optical modes is missing at Γ and rough near it. Neutrons are strongly absorbed by natural Hg, and that absorption is left out.
